# The electronic properties of each polymorph of BaCaPb4Br2O5

The nominal charges in BaCaPb4Br2O5 are Ba +2, Ca +2, Pb +2, Br -1 and O -2. A search with a learned interatomic potential found its low states, of which a few were chosen to stand for the rest. The states were relaxed in DFT (VASP 6.6.1, r²SCAN+rVV10, PAW, a cutoff of 600 eV, no spin-orbit coupling and no U), keeping their symmetry. They were picked by the potential's energies, as the lowest states of the close polymorphs and of some unlike ones, with samples of the orderings, so some low states are left out. The relaxations used a coarser k-mesh than the final energies and bands. A structure is given by its space group, its conventional cell in Å and degrees, and one atom of each site, with its Wyckoff position and fractional coordinates. Wave vectors and meshes refer to the primitive cell that was calculated, which isn't always the one printed. An atom's neighbours are those within 1.2 times the distance of its nearest, with each distance scaled by the two atoms' covalent radii, and any within the sum of those radii.

The states, with their space group (at a looser tolerance than in the listed structures), their energy in meV per atom above the lowest in DFT and in the learned potential, their volume in Å³/atom, and their r²SCAN+rVV10 gap in eV:
F1-1 (one ordering of polymorph F1), Pnma: 0.0, 0.0, 23.04, 2.90 (4.12 in the hybrid)
F3-1 (one ordering of polymorph F3), P-1: +16.1, +18.6, 22.73, 2.37 (3.53 in the hybrid)
F3-6 (an ordering of polymorph F3), P1: +20.8, +22.6, 22.69, 2.41 (3.57 in the hybrid)
F3-10 (an ordering of polymorph F3), P1: +21.1, +23.4, 22.71, 2.41 (3.57 in the hybrid)
S145 (an ordered state), P1: +23.7, +32.8, 23.26, 2.49 (3.75 in the hybrid)
S12 (an ordered state), P1: +24.0, +21.1, 24.92, 2.53 (3.76 in the hybrid)
F3-29 (an ordering of polymorph F3), P21: +24.5, +26.8, 22.75, 2.43 (3.59 in the hybrid)
S229 (an ordered state), Cm: +29.1, +36.1, 24.31, 2.58 (3.84 in the hybrid)
S223 (an ordered state), Cmc21: +29.9, +35.9, 23.75, 2.88 (4.09 in the hybrid)
F1-SQS (a special quasirandom structure of polymorph F1), P1: +99.1, +105.6, 24.12, 2.50 (3.77 in the hybrid)
The hybrid's share of exact exchange is 1/ε∞. For S12, S145, S223, S229, F3-1, F3-10, F3-29 and F3-6 it was taken from another low structure's ε∞. Any other ordering takes its framework's.

The polymorphs in DFT, with the static energy of the lowest state calculated for each, in meV per atom above the lowest of all and then against the competing mixture:
F1: 0.0, +32.4
F3: +16.1, +48.5
S145: +23.7, +56.1
S12: +24.0, +56.4
S229: +29.1, +61.5
S223: +29.9, +62.3
Of the potential's leading polymorphs, F2, S20 and S25 have no DFT result.
In static DFT BaCaPb4Br2O5 lies 32.4 meV/atom above Pb13Br6O10, CaO, PbO and Ba4Br6O, which are DFT's lowest mixture of the solids that the potential put in a mixture at any temperature. With the potential's free energies shifted by DFT, the lowest polymorph with DFT and its free energy above the products in meV per atom are F1 at +32.6 at 100 K, F1 at +31.6 at 300 K, F1 at +30.9 at 450 K, F1 at +30.4 at 600 K and F1 at +30.1 at 900 K. On that basis, at 100, 300, 450, 600 and 900 K BaCaPb4Br2O5 is unstable, and would split into Ba4Br6O, CaO, Pb13Br6O10 and PbO.

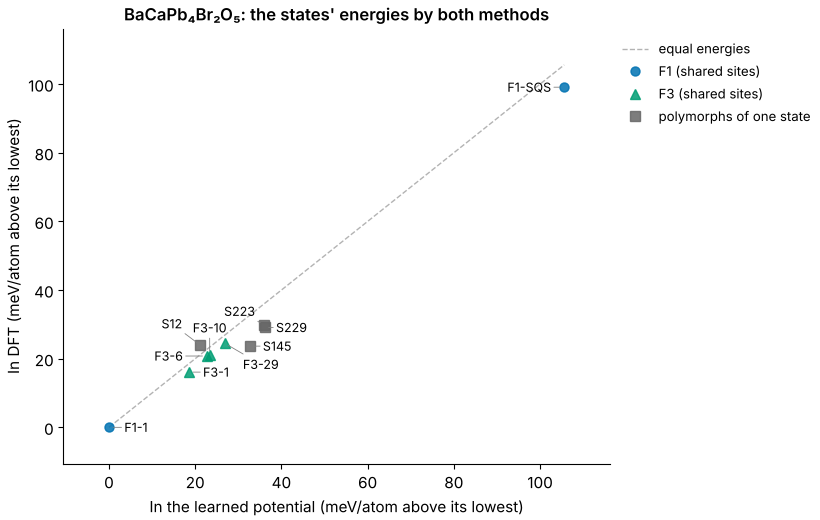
The static energies of the 10 states relaxed in r²SCAN+rVV10 against the learned potential's, by polymorph. Both put F1-1 lowest. After a common shift the two differ by 3.4 meV/atom, as a root mean square.

## Each polymorph's properties

Each polymorph has its own properties, averaged over its own orderings and no others. An ordering's share is the potential's, for all the orderings that it stands for, times the Boltzmann factor of what DFT changes in the energy of its cell. Where one ordering's DFT energy is rough, its polymorph keeps the potential's shares, and DFT moves no weight. An error of 1 meV per atom in a large cell is several kT, so DFT's shares can fall on one ordering by chance, and the average under the potential's own shares follows in brackets. The spread is that over the orderings. The polymorphs' properties are for static structures, with no thermal expansion and no shift of the gap by vibrations.

Polymorph F1, from its one ordering with a weight in DFT, F1-1:
volume: 23.04 Å³/atom
r²SCAN+rVV10 gap: 2.905 eV
r²SCAN+rVV10 direct gap: 2.947 eV
gap in the hybrid: 4.117 eV
mean inverse hole mass: 0.52 per electron mass
mean inverse electron mass: 0.92 per electron mass
framework's ε∞: 4.71

Polymorph F3 at 100 K: F3-1 100%. That is 1.0 effective orderings, and the weights are the potential's.
volume: 22.73 Å³/atom
r²SCAN+rVV10 gap: 2.373 eV
r²SCAN+rVV10 direct gap: 2.373 eV
gap in the hybrid: 3.533 eV
mean inverse hole mass: 0.72 per electron mass
mean inverse electron mass: 1.68 per electron mass

Polymorph F3 at 200 K: F3-1 100%. That is 1.0 effective orderings, and the weights are the potential's.
volume: 22.73 Å³/atom, spread 0.00 (22.73)
r²SCAN+rVV10 gap: 2.373 eV, spread 0.000 (2.373)
r²SCAN+rVV10 direct gap: 2.373 eV, spread 0.000 (2.373)
gap in the hybrid: 3.533 eV, spread 0.000 (3.533)
mean inverse hole mass: 0.72 per electron mass, spread 0.00 (0.72)
mean inverse electron mass: 1.68 per electron mass, spread 0.00 (1.68)

Polymorph F3 at 300 K: F3-1 100%. That is 1.0 effective orderings, and DFT moved 0.1% of the weight.
volume: 22.73 Å³/atom, spread 0.00 (22.73)
r²SCAN+rVV10 gap: 2.373 eV, spread 0.001 (2.373)
r²SCAN+rVV10 direct gap: 2.373 eV, spread 0.001 (2.373)
gap in the hybrid: 3.533 eV, spread 0.001 (3.533)
mean inverse hole mass: 0.72 per electron mass, spread 0.00 (0.72)
mean inverse electron mass: 1.68 per electron mass, spread 0.01 (1.68)

Polymorph F3 at 450 K: F3-1 99%. That is 1.0 effective orderings, and DFT moved 1.1% of the weight.
volume: 22.73 Å³/atom, spread 0.00 (22.73)
r²SCAN+rVV10 gap: 2.373 eV, spread 0.004 (2.374)
r²SCAN+rVV10 direct gap: 2.373 eV, spread 0.004 (2.374)
gap in the hybrid: 3.534 eV, spread 0.004 (3.534)
mean inverse hole mass: 0.72 per electron mass, spread 0.01 (0.72)
mean inverse electron mass: 1.68 per electron mass, spread 0.03 (1.68)

Polymorph F3 at 600 K: F3-1 94%, F3-6 3.4%, F3-10 1.9%. That is 1.1 effective orderings, and DFT moved 3.1% of the weight.
volume: 22.72 Å³/atom, spread 0.01 (22.72)
r²SCAN+rVV10 gap: 2.375 eV, spread 0.009 (2.376)
r²SCAN+rVV10 direct gap: 2.375 eV, spread 0.009 (2.376)
gap in the hybrid: 3.536 eV, spread 0.009 (3.537)
mean inverse hole mass: 0.72 per electron mass, spread 0.01 (0.72)
mean inverse electron mass: 1.69 per electron mass, spread 0.06 (1.70)

Polymorph F3 at 750 K: F3-1 86%, F3-6 7.5%, F3-10 5.2%, F3-29 1.0%. That is 1.3 effective orderings, and DFT moved 4.8% of the weight.
volume: 22.72 Å³/atom, spread 0.01 (22.72)
r²SCAN+rVV10 gap: 2.378 eV, spread 0.013 (2.380)
r²SCAN+rVV10 direct gap: 2.378 eV, spread 0.013 (2.380)
gap in the hybrid: 3.539 eV, spread 0.015 (3.541)
mean inverse hole mass: 0.72 per electron mass, spread 0.02 (0.72)
mean inverse electron mass: 1.71 per electron mass, spread 0.09 (1.72)

Polymorph F3 at 900 K: F3-1 76%, F3-6 12%, F3-10 9.3%, F3-29 2.7%. That is 1.7 effective orderings, and DFT moved 5.5% of the weight.
volume: 22.72 Å³/atom, spread 0.01 (22.72)
r²SCAN+rVV10 gap: 2.382 eV, spread 0.017 (2.384)
r²SCAN+rVV10 direct gap: 2.382 eV, spread 0.017 (2.384)
gap in the hybrid: 3.543 eV, spread 0.018 (3.546)
mean inverse hole mass: 0.71 per electron mass, spread 0.02 (0.71)
mean inverse electron mass: 1.73 per electron mass, spread 0.11 (1.75)

Polymorph F3 at 1050 K: F3-1 66%, F3-6 16%, F3-10 13%, F3-29 5.3%. That is 2.1 effective orderings, and DFT moved 5.4% of the weight.
volume: 22.72 Å³/atom, spread 0.01 (22.72)
r²SCAN+rVV10 gap: 2.387 eV, spread 0.019 (2.389)
r²SCAN+rVV10 direct gap: 2.387 eV, spread 0.019 (2.389)
gap in the hybrid: 3.548 eV, spread 0.021 (3.550)
mean inverse hole mass: 0.71 per electron mass, spread 0.02 (0.71)
mean inverse electron mass: 1.76 per electron mass, spread 0.12 (1.77)

Polymorph F3 at 1200 K: F3-1 56%, F3-6 18%, F3-10 17%, F3-29 8.8%. That is 2.6 effective orderings, and DFT moved 5.0% of the weight.
volume: 22.72 Å³/atom, spread 0.02 (22.72)
r²SCAN+rVV10 gap: 2.391 eV, spread 0.021 (2.393)
r²SCAN+rVV10 direct gap: 2.391 eV, spread 0.021 (2.393)
gap in the hybrid: 3.553 eV, spread 0.023 (3.555)
mean inverse hole mass: 0.71 per electron mass, spread 0.02 (0.71)
mean inverse electron mass: 1.78 per electron mass, spread 0.13 (1.79)

Polymorph F3 at 1500 K: F3-1 40%, F3-10 20%, F3-6 20%, F3-29 20%. That is 3.6 effective orderings, and DFT moved 3.8% of the weight.
volume: 22.72 Å³/atom, spread 0.02 (22.72)
r²SCAN+rVV10 gap: 2.399 eV, spread 0.022 (2.400)
r²SCAN+rVV10 direct gap: 2.399 eV, spread 0.022 (2.400)
gap in the hybrid: 3.562 eV, spread 0.024 (3.563)
mean inverse hole mass: 0.71 per electron mass, spread 0.03 (0.70)
mean inverse electron mass: 1.81 per electron mass, spread 0.12 (1.82)

Polymorph F3 at 1800 K: F3-29 35%, F3-1 27%, F3-10 20%, F3-6 18%. That is 3.7 effective orderings, and DFT moved 2.8% of the weight.
volume: 22.73 Å³/atom, spread 0.02 (22.73)
r²SCAN+rVV10 gap: 2.406 eV, spread 0.021 (2.407)
r²SCAN+rVV10 direct gap: 2.406 eV, spread 0.021 (2.407)
gap in the hybrid: 3.570 eV, spread 0.024 (3.571)
mean inverse hole mass: 0.71 per electron mass, spread 0.03 (0.71)
mean inverse electron mass: 1.84 per electron mass, spread 0.11 (1.84)

Polymorph S145, which is taken as one ordered structure:
volume: 23.26 Å³/atom
r²SCAN+rVV10 gap: 2.488 eV
r²SCAN+rVV10 direct gap: 2.488 eV
gap in the hybrid: 3.749 eV
mean inverse hole mass: 0.05 per electron mass
mean inverse electron mass: 0.78 per electron mass

Polymorph S12, which is taken as one ordered structure:
volume: 24.92 Å³/atom
r²SCAN+rVV10 gap: 2.530 eV
r²SCAN+rVV10 direct gap: 2.531 eV
gap in the hybrid: 3.756 eV
mean inverse hole mass: 0.52 per electron mass
mean inverse electron mass: 1.26 per electron mass

Polymorph S229, which is taken as one ordered structure:
volume: 24.31 Å³/atom
r²SCAN+rVV10 gap: 2.584 eV
r²SCAN+rVV10 direct gap: 2.752 eV
gap in the hybrid: 3.837 eV
mean inverse hole mass: 0.48 per electron mass
mean inverse electron mass: 1.66 per electron mass

Polymorph S223, which is taken as one ordered structure:
volume: 23.75 Å³/atom
r²SCAN+rVV10 gap: 2.881 eV
r²SCAN+rVV10 direct gap: 3.015 eV
gap in the hybrid: 4.091 eV
mean inverse hole mass: 0.53 per electron mass
mean inverse electron mass: 1.40 per electron mass

The average r²SCAN+rVV10 gap of polymorph F3 at 900 K, as each ordering's share times its value:
F3-1: 0.7615 × 2.373 = 1.8071
F3-6: 0.1187 × 2.411 = 0.2862
F3-10: 0.0926 × 2.409 = 0.2232
F3-29: 0.0271 × 2.427 = 0.0658
The sum is 2.3823 over shares of 1.0000, which gives 2.382 eV.

The mean density of states of polymorph F1 at 300 K, per eV and atom, every 0.2 eV from -8 eV, with each ordering's valence top or Fermi level at 0:
0.06 0.26 0.35 0.47 0.43 0.35 0.27 0.15 0.23 0.25 0.18 0.07 0.01 0.00 0.00 0.00 0.00 0.00 0.00 0.00 0.00 0.12 0.49 0.86 0.85 0.83 0.87 0.96 0.92 1.11 1.07 1.27 1.37 1.28 1.00 0.91 0.89 0.51 0.15 0.45 0.23 0.01 0.00 0.00 0.00 0.00 0.00 0.00 0.00 0.00 0.00 0.00 0.00 0.00 0.05 0.37 0.70 0.43 0.24 0.33 0.45 0.45 0.48 0.34 0.26 0.41 0.35 0.49 0.59 0.50 0.49 0.56 0.60 0.63 0.67 0.62

The mean density of states of polymorph F1 at 900 K, per eV and atom, every 0.2 eV from -8 eV, with each ordering's valence top or Fermi level at 0:
0.06 0.26 0.35 0.47 0.43 0.35 0.27 0.15 0.23 0.25 0.18 0.07 0.01 0.00 0.00 0.00 0.00 0.00 0.00 0.00 0.00 0.12 0.49 0.86 0.85 0.83 0.87 0.96 0.92 1.11 1.07 1.27 1.37 1.28 1.00 0.91 0.89 0.51 0.15 0.45 0.23 0.01 0.00 0.00 0.00 0.00 0.00 0.00 0.00 0.00 0.00 0.00 0.00 0.00 0.05 0.37 0.70 0.43 0.24 0.33 0.45 0.45 0.48 0.34 0.26 0.41 0.35 0.49 0.59 0.50 0.49 0.56 0.60 0.63 0.67 0.62

The mean density of states of polymorph F3 at 300 K, per eV and atom, every 0.2 eV from -8 eV, with each ordering's valence top or Fermi level at 0:
0.19 0.37 0.28 0.48 0.38 0.47 0.28 0.25 0.16 0.17 0.02 0.00 0.00 0.00 0.00 0.00 0.00 0.00 0.00 0.00 0.03 0.27 0.62 0.76 0.97 1.08 0.94 0.77 0.85 1.05 1.21 1.37 1.44 1.33 1.16 0.87 0.54 0.43 0.23 0.20 0.05 0.00 0.00 0.00 0.00 0.00 0.00 0.00 0.00 0.00 0.00 0.00 0.02 0.16 0.25 0.29 0.40 0.43 0.48 0.43 0.40 0.40 0.40 0.33 0.37 0.41 0.45 0.50 0.68 0.69 0.73 0.77 0.77 0.72

The mean density of states of polymorph F3 at 900 K, per eV and atom, every 0.2 eV from -8 eV, with each ordering's valence top or Fermi level at 0:
0.19 0.37 0.28 0.48 0.38 0.48 0.26 0.25 0.19 0.16 0.02 0.00 0.00 0.00 0.00 0.00 0.00 0.00 0.00 0.00 0.03 0.26 0.63 0.76 0.96 1.06 0.93 0.78 0.85 1.05 1.21 1.36 1.43 1.33 1.17 0.88 0.53 0.42 0.24 0.20 0.05 0.00 0.00 0.00 0.00 0.00 0.00 0.00 0.00 0.00 0.00 0.00 0.02 0.15 0.26 0.28 0.39 0.42 0.47 0.44 0.41 0.41 0.40 0.34 0.37 0.42 0.46 0.51 0.67 0.68 0.73 0.76 0.77 0.72

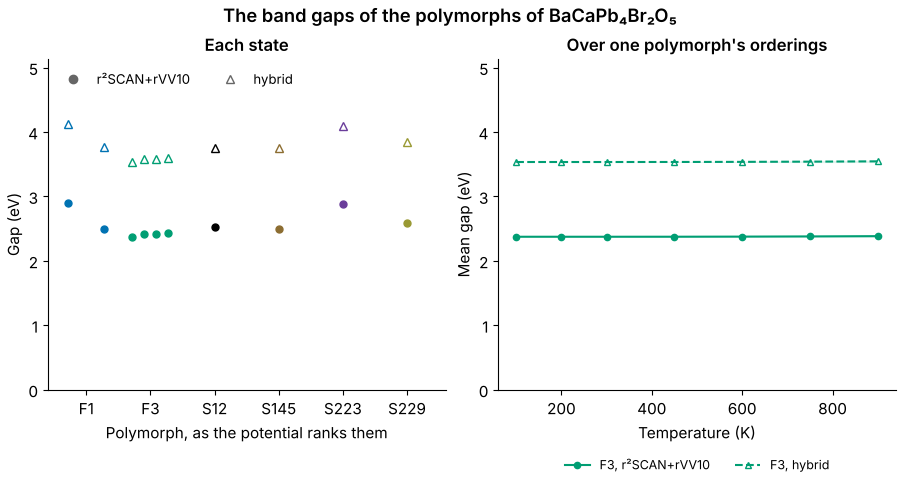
Left, the gaps of each polymorph's states that have DFT, with the hybrid's as triangles; in r²SCAN+rVV10 F1 has 2.50 to 2.90 eV, counting the cell that began quasirandom. Right, each polymorph with shared sites averaged over its own static orderings alone, with their spread shaded. In r²SCAN+rVV10 F3 has 2.37 eV at 300 K and 2.38 at 900 K.

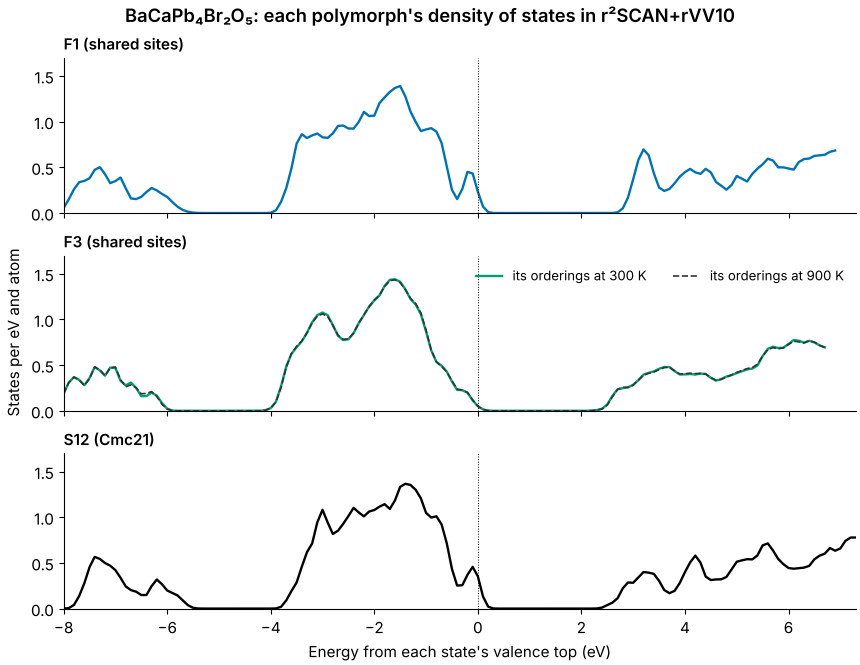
The density of states of F1, F3 and S12, the lowest 3 polymorphs in the potential at 300 K that have DFT. F3 is averaged over its own static orderings, as weighted at 300 and 900 K. Each state's valence top is put at 0, and each is smeared by 0.1 eV.
